# Thermoelectric transport: Rb3Er2Cl3O12, polymorph S9

The bands are VASP's, in r²SCAN, with a Hubbard U where the polymorph has one.

The nominal charges in Rb3Er2Cl3O12 are Rb +1, Er +3, Cl +5 and O -2.

## Thermoelectric transport in Rb3Er2Cl3O12 (S9)

The values are those of state S9, which stands for the polymorph. The bands, and any rates of scattering, are those of the calculation of the carriers.

### From the bands alone

The Seebeck coefficient S is the mean entropy that a carrier takes with it, over its charge. It depends on how the time between collisions changes with energy, and not on its size, so with few carriers, all of one kind, the bands nearly settle it. Rigid bands are filled to each doping. Two simple models show how much it hangs on the scattering: one time for all carriers, and a rate in proportion to the density of states, as sound waves give. σ/τ is the conductivity for each second of that one time. A mean S is tr(σS)/tr σ, in which each direction counts by its conductivity, so off-diagonal terms can put it outside the three entries shown. The second model's rate can turn the sign of S, which is that model's doing and no prediction. Where heat excites about as many carriers as the doping gives, electrons and holes cancel in S, which then hangs on the gap and on the ratio of their times.

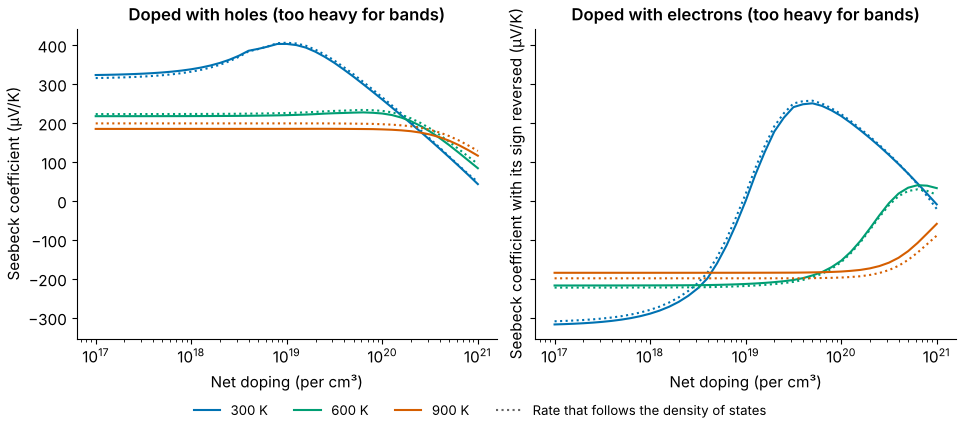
The Seebeck coefficient of Rb3Er2Cl3O12 (S9) from its bands alone, for grains side by side. Solid lines give every carrier the same time between collisions, and dotted ones a rate of scattering in proportion to the density of states. Where the carriers are too heavy for bands, the values are only formal.

With holes, which are too heavy for band transport, so that these are formal values, BoltzTraP2's sums give the following, with S in μV/K:

| T (K) | Net doping per cm³ | Fermi level into the band (eV) | S xx | S yy | S zz | Mean S | Mean S in the second model | σ/τ (S/(m s)) |
| --- | --- | --- | --- | --- | --- | --- | --- | --- |
| 300 | 10¹⁷ | −0.120 | +354 | +356 | +124 | +323 | +315 | 2.65×10¹⁶ |
| 300 | 3×10¹⁷ | −0.119 | +360 | +359 | +130 | +326 | +319 | 2.68×10¹⁶ |
| 300 | 10¹⁸ | −0.118 | +379 | +370 | +152 | +338 | +332 | 2.82×10¹⁶ |
| 300 | 3×10¹⁸ | −0.112 | +435 | +399 | +219 | +370 | +367 | 3.25×10¹⁶ |
| 300 | 10¹⁹ | −0.097 | +515 | +425 | +341 | +403 | +406 | 5.34×10¹⁶ |
| 300 | 3×10¹⁹ | −0.072 | +492 | +376 | +351 | +358 | +364 | 1.31×10¹⁷ |
| 300 | 10²⁰ | −0.039 | +396 | +277 | +269 | +260 | +266 | 4.18×10¹⁷ |
| 300 | 3×10²⁰ | −0.004 | +288 | +175 | +185 | +161 | +164 | 1.19×10¹⁸ |
| 300 | 10²¹ | +0.056 | +128 | +41 | +88 | +43 | +49 | 2.99×10¹⁸ |
| 600 | 10¹⁷ | −0.119 | +285 | +224 | +173 | +217 | +223 | 3.00×10¹⁷ |
| 600 | 3×10¹⁷ | −0.119 | +285 | +224 | +174 | +217 | +223 | 3.00×10¹⁷ |
| 600 | 10¹⁸ | −0.118 | +285 | +224 | +174 | +218 | +223 | 3.01×10¹⁷ |
| 600 | 3×10¹⁸ | −0.118 | +286 | +224 | +176 | +218 | +224 | 3.03×10¹⁷ |
| 600 | 10¹⁹ | −0.116 | +290 | +226 | +182 | +220 | +226 | 3.12×10¹⁷ |
| 600 | 3×10¹⁹ | −0.109 | +298 | +229 | +200 | +225 | +231 | 3.39×10¹⁷ |
| 600 | 10²⁰ | −0.088 | +304 | +225 | +233 | +224 | +231 | 4.61×10¹⁷ |
| 600 | 3×10²⁰ | −0.042 | +263 | +178 | +226 | +181 | +189 | 9.06×10¹⁷ |
| 600 | 10²¹ | +0.046 | +155 | +75 | +148 | +84 | +95 | 2.22×10¹⁸ |
| 900 | 10¹⁷ | −0.114 | +232 | +182 | +201 | +185 | +199 | 6.51×10¹⁷ |
| 900 | 3×10¹⁷ | −0.114 | +232 | +182 | +201 | +185 | +199 | 6.51×10¹⁷ |
| 900 | 10¹⁸ | −0.114 | +232 | +182 | +201 | +185 | +199 | 6.52×10¹⁷ |
| 900 | 3×10¹⁸ | −0.114 | +233 | +181 | +201 | +185 | +199 | 6.54×10¹⁷ |
| 900 | 10¹⁹ | −0.112 | +233 | +181 | +202 | +185 | +199 | 6.60×10¹⁷ |
| 900 | 3×10¹⁹ | −0.109 | +235 | +181 | +205 | +185 | +199 | 6.79×10¹⁷ |
| 900 | 10²⁰ | −0.097 | +239 | +178 | +214 | +184 | +197 | 7.52×10¹⁷ |
| 900 | 3×10²⁰ | −0.064 | +235 | +164 | +221 | +172 | +184 | 9.98×10¹⁷ |
| 900 | 10²¹ | +0.030 | +178 | +104 | +185 | +116 | +128 | 1.98×10¹⁸ |

With four different tenths of the k-points left out of the fit, the mean S at 300 K and 10¹⁹ holes per cm³ is +402.5, +401.8, +402.2 and +402.6.

With electrons, which are too heavy for band transport, so that these are formal values, BoltzTraP2's sums give the following, with S in μV/K:

| T (K) | Net doping per cm³ | Fermi level into the band (eV) | S xx | S yy | S zz | Mean S | Mean S in the second model | σ/τ (S/(m s)) |
| --- | --- | --- | --- | --- | --- | --- | --- | --- |
| 300 | 10¹⁷ | −0.113 | +345 | +351 | +114 | +317 | +309 | 2.62×10¹⁶ |
| 300 | 3×10¹⁷ | −0.112 | +336 | +345 | +105 | +311 | +303 | 2.59×10¹⁶ |
| 300 | 10¹⁸ | −0.111 | +305 | +324 | +73 | +290 | +280 | 2.51×10¹⁶ |
| 300 | 3×10¹⁸ | −0.105 | +219 | +266 | −7 | +229 | +216 | 2.29×10¹⁶ |
| 300 | 10¹⁹ | −0.090 | −48 | +35 | −201 | 0 | −18 | 2.16×10¹⁶ |
| 300 | 3×10¹⁹ | −0.065 | −254 | −221 | −288 | −234 | −244 | 3.55×10¹⁶ |
| 300 | 10²⁰ | −0.032 | −228 | −214 | −221 | −218 | −223 | 1.02×10¹⁷ |
| 300 | 3×10²⁰ | +0.003 | −168 | −120 | −127 | −123 | −126 | 2.66×10¹⁷ |
| 300 | 10²¹ | +0.062 | −145 | +18 | −17 | +9 | +21 | 4.53×10¹⁷ |
| 600 | 10¹⁷ | −0.115 | +285 | +224 | +173 | +217 | +223 | 2.99×10¹⁷ |
| 600 | 3×10¹⁷ | −0.115 | +285 | +224 | +173 | +217 | +223 | 2.99×10¹⁷ |
| 600 | 10¹⁸ | −0.114 | +284 | +224 | +172 | +217 | +223 | 2.98×10¹⁷ |
| 600 | 3×10¹⁸ | −0.114 | +284 | +223 | +171 | +217 | +222 | 2.96×10¹⁷ |
| 600 | 10¹⁹ | −0.111 | +279 | +221 | +163 | +213 | +219 | 2.88×10¹⁷ |
| 600 | 3×10¹⁹ | −0.105 | +264 | +213 | +141 | +204 | +209 | 2.68×10¹⁷ |
| 600 | 10²⁰ | −0.084 | +187 | +170 | +58 | +154 | +158 | 2.22×10¹⁷ |
| 600 | 3×10²⁰ | −0.038 | −45 | +36 | −70 | +13 | +18 | 2.12×10¹⁷ |
| 600 | 10²¹ | +0.043 | −172 | −12 | −62 | −33 | −16 | 3.19×10¹⁷ |
| 900 | 10¹⁷ | −0.119 | +232 | +182 | +201 | +185 | +199 | 6.51×10¹⁷ |
| 900 | 3×10¹⁷ | −0.119 | +232 | +182 | +201 | +185 | +199 | 6.51×10¹⁷ |
| 900 | 10¹⁸ | −0.119 | +232 | +182 | +200 | +185 | +199 | 6.50×10¹⁷ |
| 900 | 3×10¹⁸ | −0.119 | +232 | +182 | +200 | +185 | +199 | 6.48×10¹⁷ |
| 900 | 10¹⁹ | −0.118 | +231 | +182 | +199 | +185 | +199 | 6.42×10¹⁷ |
| 900 | 3×10¹⁹ | −0.114 | +229 | +182 | +196 | +184 | +199 | 6.24×10¹⁷ |
| 900 | 10²⁰ | −0.102 | +218 | +181 | +181 | +182 | +197 | 5.69×10¹⁷ |
| 900 | 3×10²⁰ | −0.070 | +165 | +168 | +127 | +161 | +180 | 4.57×10¹⁷ |
| 900 | 10²¹ | +0.016 | −45 | +86 | −17 | +59 | +89 | 3.53×10¹⁷ |

With four different tenths of the k-points left out of the fit, the mean S at 300 K and 10¹⁹ electrons per cm³ is +1.1, −2.2, +2.0 and −1.0.

### Limits

The error bar on a Seebeck coefficient from the bands alone is its largest change when a tenth of the k-points is left out of the fit. That covers the sampling alone, and not the functional or the model. Heat excites so many carriers across this gap that a net doping of 10¹⁷ means 5.0×10¹⁸ holes or 5.0×10¹⁸ electrons per cm³ at 300 K, and the masses are for those. Spin–orbit coupling is left out of S9, though heavy elements make up much of a band edge in the run that relaxed the cell, so that side's mass is uncertain. No Hubbard term is added. The moments were started parallel, which needn't be the lowest order, and the cell ended with 16.0 μB. That state is kept at every temperature. That parts the two spins' edges by 2 meV for holes and over 1.2 eV for electrons. Once heat disorders the moments both spins would count alike, which can double a band's effective density of states and add up to (k/e) ln 2 to the size of its Seebeck coefficient. Any open shell's filling is the one in which the run settled, and wasn't compared with others. The 4f electrons are held in the core, so their levels and moments, which may trap or scatter carriers, are left out. No power factor is given. Moments that heat has disordered would scatter the carriers and change their bands, which this calculation leaves out. The holes are so heavy that they may hop, and the Seebeck coefficient of a band then doesn't apply. The electrons are so heavy that they may hop, and the Seebeck coefficient of a band then doesn't apply. The bands are taken as rigid, and as they are at 0 K. Whether the crystal can be doped so far, or survives these temperatures, isn't decided here.
